# Growing a film: the amorphous limit and substrates: Mn2Si3S9O, polymorph S473

The nominal charges in Mn2Si3S9O are Mn +4, Si +4, S -2 and O -2.

Five copies of S1, of 105 atoms each, were melted in the learned potential at 2500 K, which is superheated and no melting point, and held there for 8 ps. Each liquid was relaxed as it stood, and also cooled from 1875 to 500 K at 43 K/ps and then relaxed.

To melt it, the crystal was expanded and heated in steps. The slowest element's mean square displacement in each step, as the median of the five, and then in each held liquid over its second half:
```
1200 K  0.22 Å²
1600 K  0.27 Å²
2000 K  1.46 Å²
2500 K  4.19 Å²
in the liquids: 10.9 15.1 6.1 9.6 9.4 Å²
```

Energies in meV/atom at 0 K. Strongest Bragg peak (S1 has 0.60; above 0.5 not counted as a glass). Share of the nominal anions bonded to another one.
```
melt  quench   E - E(S1)  V/V(S1)  Bragg peak  paired anions
   1  at once     +160.4     1.09        0.22           0.33
   2  at once     +147.0     1.17        0.14           0.31
   3  at once     +148.9     1.02        0.14           0.29
   4  at once     +133.9     1.03        0.14           0.34
   5  at once     +136.6     1.04        0.20           0.33
   1  cooled       +78.0     1.10        0.17           0.30
   2  cooled       +87.0     1.02        0.14           0.31
   3  cooled       +86.9     1.06        0.16           0.33
   4  cooled       +74.7     1.02        0.15           0.30
   5  cooled       +71.0     0.99        0.16           0.30
at once: 5 glasses, lowest +133.9, mean +145.4, standard deviation 10.6
cooled: 5 glasses, lowest +71.0, mean +79.5, standard deviation 7.2
```

The samples are small and were cooled in picoseconds, so a real amorphous film would lie lower, and the limit is an upper bound. The standard deviation is between melts, and leaves out the error of the potential. Only lattices were compared, with nothing calculated of the interface or of reactions at it. Matches in large cells often arise by chance.

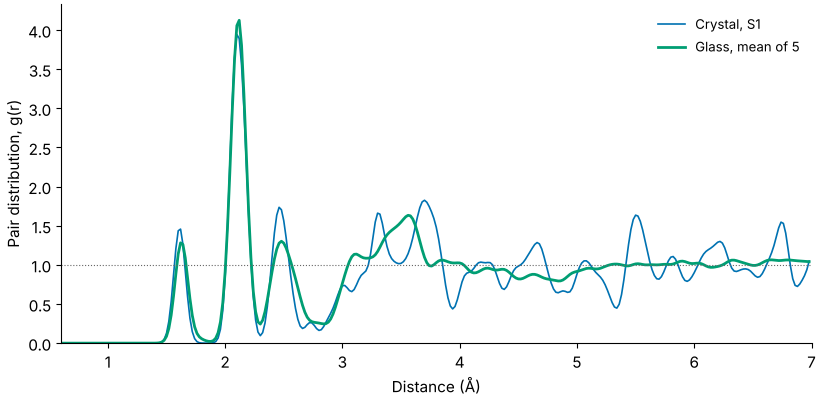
The pair distribution of all atoms in S1 and in the cooled glasses, broadened by 0.05 Å.

Each close polymorph's matches follow. Planes are indexed in the conventional cell on the first line, and a positive strain stretches the film.

```
S473: Cm, a b c 29.259 3.357 6.370, angles 90.0 96.6 90.0, from DFT
substrate  face        film plane  cells, film:substrate  area (Å²)  film's strains (%)
KBr        (0 0 1)     (1 0 0)                       2:2       42.7  +2.62 -2.63
CdTe       (0 0 1)     (1 0 0)                       2:2       42.6  +2.41 -2.83
Cu         (1 1 1)     (2 0 -1)                     2:19      104.3  +2.75 -0.94
substrates that match: 3 of 29
```

```
F1: P1, a b c 6.771 7.019 8.089, angles 102.1 96.9 111.6, from DFT, at this ordering's positions with shared sites taken as one
substrate  face        film plane  cells, film:substrate  area (Å²)  film's strains (%)
Cu         (1 1 1)     (0 0 1)                      2:16       87.8  +1.58 -2.12
Si         (0 0 1)     (0 0 1)                       2:6       88.6  +2.32 -1.99
CaF2       (0 0 1)     (0 0 1)                       2:6       87.9  +1.91 -2.38
GaP        (0 0 1)     (0 0 1)                       2:6       88.8  +2.41 -1.91
SrTiO3     (1 1 0)     (0 1 0)                       2:5      107.4  +0.38 -1.61
KTaO3      (1 1 0)     (0 1 0)                       2:5      112.1  +2.57 +0.53
substrates that match: 8 of 29, the first 6 shown
```

```
F3: P1, a b c 9.628 11.673 13.258, angles 76.4 72.2 81.8, from DFT, at this ordering's positions with shared sites taken as one
substrates that match: 0 of 29
```

```
F2: P1, a b c 6.974 9.308 11.243, angles 77.6 87.7 71.9, from DFT, at this ordering's positions with shared sites taken as one
substrate  face        film plane  cells, film:substrate  area (Å²)  film's strains (%)
KTaO3      (1 1 0)     (0 1 1)                       1:4       89.7  +2.17 -1.16
GaAs       (1 1 0)     (0 1 1)                       1:4       90.3  +2.50 -0.84
Ge         (1 1 0)     (0 1 1)                       1:4       90.4  +2.59 -0.76
substrates that match: 3 of 29
```

```
F3-2: P1, a b c 9.805 11.560 13.224, angles 77.1 71.5 82.2, from DFT
substrates that match: 0 of 29
```

Those substrates' conventional cells, in Å, as relaxed in r²SCAN+rVV10:
```
KBr      Fm-3m     6.537 6.537 6.537
CdTe     F-43m     6.523 6.523 6.523
Cu       Fm-3m     3.561 3.561 3.561
Si       Fd-3m     5.434 5.434 5.434
CaF2     Fm-3m     5.413 5.413 5.413
GaP      F-43m     5.439 5.439 5.439
SrTiO3   Pm-3m     3.897 3.897 3.897
KTaO3    Pm-3m     3.982 3.982 3.982
GaAs     F-43m     5.649 5.649 5.649
Ge       Fd-3m     5.654 5.654 5.654
```
